# Photoelasticity: Np5Ge4F28, polymorph S4

The nominal charges in Np5Ge4F28 are Np +4, Ge +2 and F -1.

## Ordering F3-1 (P1)

It stands for 89% of the polymorph at 300 K. Its modes are its own, so what follows isn't averaged with other orderings.

The modes are from r²SCAN+rVV10 with a Hubbard U of 3.13 eV on Np, and the response to a field from HSE06, in our DFT code. The log of the vibrations tells of the spins and the U.

A strain changes the refractive indices. The photoelastic tensor p is the slope of the inverse of ε∞ against the strain.

The relaxed cell was strained in each of the six ways, in both senses, with the atoms held at their fractional places. The stress in GPa, positive in tension, and the forces in eV/Å are from r²SCAN+rVV10 with a Hubbard U of 3.13 eV on Np on a mesh of 4×4×4 k-points. ε∞ is from HSE06 on a mesh of 2×2×2. Shears are engineering strains, and tensors are listed as xx, yy, zz, yz, xz and xy. Our DFT code returned:

```
strain xx +1%
stress 2.1318 0.5864 0.6409 -0.0265 -0.0227 -0.0267
ε∞ 2.690578 2.595111 2.583039 -0.004755 0.020762 0.016376
F1 -0.09835 -0.02392 0.02605
F2 -0.16282 0.09874 -0.02418
F3 -0.03278 0.00860 -0.00539
F4 0.03349 0.03225 0.00475
F5 -0.03262 -0.03773 0.07128
F6 -0.00567 0.01262 -0.00184
F7 0.27948 0.04651 -0.09077
F8 -0.22033 -0.01269 0.05876
F9 -0.05056 0.01416 0.01230
F10 -0.02185 0.03239 -0.03954
F11 -0.02206 0.03634 -0.02256
F12 0.01024 0.00451 -0.07465
F13 0.00607 0.00636 -0.03432
F14 0.02586 -0.00811 0.02224
F15 0.04740 -0.05847 -0.01618
F16 0.01536 0.01475 0.01170
F17 -0.07677 -0.03523 0.05289
F18 -0.00493 -0.00975 0.00224
F19 -0.02255 -0.01182 0.00381
F20 0.00796 0.00807 -0.04979
F21 0.04024 -0.02173 0.01588
F22 -0.03401 0.01392 -0.01895
F23 0.12755 0.00240 -0.04122
F24 -0.38416 0.05691 0.02089
F25 -0.02557 -0.01531 0.03382
F26 0.04092 0.01047 -0.00311
F27 -0.01696 0.04279 -0.02977
F28 -0.04415 -0.02505 -0.02148
Ge1 0.21324 0.01974 0.06832
Ge2 0.22983 -0.00519 -0.01701
Ge3 -0.00493 -0.04156 0.09358
Ge4 -0.02968 -0.10290 -0.02243
Np1 0.12532 -0.01835 -0.02532
Np2 0.02298 0.03697 0.04987
Np3 -0.05336 -0.04135 -0.00054
Np4 -0.03395 -0.00386 0.02238
Np5 0.15207 -0.02544 -0.03173

strain xx -1%
stress -2.2878 -0.6184 -0.6785 0.0347 0.0211 0.0293
ε∞ 2.694041 2.614651 2.602475 -0.004624 0.020885 0.015810
F1 0.11376 0.02655 -0.02637
F2 0.17201 -0.10779 0.02742
F3 0.03436 -0.00903 0.00764
F4 -0.03952 -0.03180 -0.00192
F5 0.03337 0.04332 -0.08019
F6 0.00404 -0.01216 -0.00117
F7 -0.29996 -0.05153 0.09864
F8 0.23909 0.01647 -0.06918
F9 0.05489 -0.01237 -0.00820
F10 0.02070 -0.03311 0.03927
F11 0.02602 -0.03762 0.02226
F12 -0.00566 -0.00637 0.07827
F13 -0.00698 -0.00724 0.03458
F14 -0.02521 0.00975 -0.02291
F15 -0.05369 0.06058 0.02035
F16 -0.01386 -0.01466 -0.01187
F17 0.07963 0.03663 -0.05648
F18 0.00443 0.00852 -0.00166
F19 0.02428 0.01239 -0.00285
F20 -0.00808 -0.00730 0.05114
F21 -0.04060 0.02181 -0.01644
F22 0.03574 -0.01382 0.01955
F23 -0.14840 -0.00128 0.04156
F24 0.41983 -0.06387 -0.02280
F25 0.03003 0.01543 -0.03195
F26 -0.04222 -0.00986 0.00278
F27 0.02140 -0.04906 0.03598
F28 0.04729 0.03075 0.01936
Ge1 -0.23311 -0.02327 -0.07304
Ge2 -0.23479 0.00236 0.01565
Ge3 0.00514 0.04386 -0.09827
Ge4 0.02955 0.10673 0.02674
Np1 -0.13536 0.02333 0.02319
Np2 -0.03062 -0.04544 -0.05721
Np3 0.04893 0.04695 0.00757
Np4 0.03783 0.00230 -0.02195
Np5 -0.16429 0.02986 0.03249

strain yy +1%
stress 0.5871 1.9481 0.6036 0.0017 -0.0648 0.1105
ε∞ 2.680667 2.598674 2.582635 -0.004489 0.019979 0.015379
F1 0.01161 -0.00240 0.02047
F2 -0.04715 0.05998 -0.02186
F3 -0.00222 0.00281 -0.00927
F4 -0.00592 0.06208 0.03348
F5 0.00378 -0.03649 0.01245
F6 -0.01944 0.09651 -0.03799
F7 0.04806 0.02120 -0.01382
F8 -0.03871 -0.00098 0.01791
F9 -0.01338 0.01655 0.01961
F10 -0.02114 0.03550 0.00516
F11 -0.00920 0.21203 -0.03790
F12 0.02670 -0.03147 -0.05421
F13 0.00190 0.03453 -0.12202
F14 0.04793 -0.02833 0.05828
F15 0.02677 -0.12332 0.00390
F16 0.01450 -0.04827 0.00731
F17 -0.03553 -0.01680 0.03553
F18 -0.01199 -0.09039 -0.01308
F19 -0.00752 -0.06996 0.01744
F20 0.01154 0.03136 -0.06874
F21 0.04185 0.03015 0.08245
F22 0.01337 -0.01654 -0.08277
F23 0.00503 0.01419 -0.01596
F24 -0.02629 0.00847 -0.00104
F25 -0.00675 -0.02741 0.01787
F26 0.03352 0.02976 0.00260
F27 -0.00480 0.02903 -0.00628
F28 -0.06586 -0.06720 -0.00819
Ge1 -0.02804 0.03945 0.16594
Ge2 0.12836 0.03462 -0.08179
Ge3 -0.05347 -0.15170 0.11056
Ge4 -0.03369 -0.18010 -0.11117
Np1 -0.00203 0.03388 -0.01032
Np2 0.02171 -0.01699 0.03889
Np3 0.01981 0.00508 -0.00743
Np4 -0.03823 0.09032 0.02723
Np5 0.01493 0.02089 0.02677

strain yy -1%
stress -0.6178 -2.0928 -0.6392 0.0064 0.0607 -0.1258
ε∞ 2.703708 2.611552 2.602813 -0.004843 0.021669 0.016836
F1 -0.01209 0.00194 -0.02120
F2 0.04962 -0.06075 0.02357
F3 0.00199 -0.00207 0.01105
F4 0.00812 -0.06574 -0.03714
F5 -0.00513 0.03866 -0.01261
F6 0.01940 -0.10258 0.04036
F7 -0.04485 -0.02183 0.01184
F8 0.03751 0.00099 -0.01935
F9 0.01430 -0.01570 -0.01921
F10 0.02119 -0.03634 -0.00839
F11 0.00692 -0.22867 0.04619
F12 -0.02461 0.03149 0.05491
F13 -0.00263 -0.03997 0.13590
F14 -0.05254 0.03368 -0.06632
F15 -0.02767 0.12950 -0.00568
F16 -0.01480 0.05602 -0.00906
F17 0.03447 0.01199 -0.03708
F18 0.01348 0.09624 0.01618
F19 0.00863 0.07300 -0.01621
F20 -0.01192 -0.03238 0.07097
F21 -0.04607 -0.03538 -0.09367
F22 -0.01156 0.01226 0.08653
F23 -0.00565 -0.01435 0.01537
F24 0.02590 -0.00830 0.00158
F25 0.00824 0.02774 -0.01752
F26 -0.03519 -0.02842 -0.00117
F27 0.00553 -0.02879 0.00608
F28 0.07113 0.07278 0.00835
Ge1 0.03148 -0.04078 -0.17397
Ge2 -0.13435 -0.03723 0.08658
Ge3 0.05770 0.16817 -0.12157
Ge4 0.03689 0.18884 0.11908
Np1 0.01021 -0.03351 0.01080
Np2 -0.02675 0.01653 -0.04188
Np3 -0.03184 -0.00826 0.01795
Np4 0.04164 -0.09027 -0.02677
Np5 -0.01672 -0.02848 -0.03449

strain zz +1%
stress 0.6423 0.6046 1.8181 0.0327 0.1150 0.0190
ε∞ 2.680301 2.595157 2.585143 -0.004844 0.020085 0.015427
F1 -0.00328 -0.00019 0.02794
F2 -0.05143 0.03477 -0.00951
F3 -0.02257 0.01391 -0.06779
F4 -0.00575 0.04496 0.02556
F5 -0.01407 0.00457 0.03739
F6 -0.02288 0.06367 0.00383
F7 0.04641 0.01521 -0.02505
F8 -0.04849 -0.00261 0.00424
F9 -0.05559 0.04592 0.03433
F10 -0.05303 0.05229 0.01542
F11 0.01068 0.03856 0.00082
F12 0.02532 -0.01265 -0.06328
F13 -0.01927 -0.00246 -0.13510
F14 0.04921 -0.04138 0.13373
F15 0.00460 -0.06354 0.02681
F16 -0.00472 -0.01016 0.00460
F17 -0.00326 0.01155 0.01913
F18 -0.00057 -0.00504 -0.01250
F19 -0.02379 -0.10424 0.06020
F20 0.05097 0.07355 -0.31757
F21 -0.00221 0.01767 0.04451
F22 0.00246 -0.00173 -0.10095
F23 0.01265 0.01286 -0.04885
F24 -0.02726 0.00537 0.00240
F25 0.00517 -0.05403 0.07138
F26 0.01839 -0.00230 0.00120
F27 0.00763 0.01823 -0.02072
F28 -0.04022 -0.00715 -0.06128
Ge1 0.01592 -0.02951 0.22287
Ge2 0.09889 -0.02465 -0.05338
Ge3 -0.00200 -0.03660 0.22928
Ge4 0.00381 -0.06665 -0.12631
Np1 0.06983 0.03284 -0.00832
Np2 -0.02083 -0.04688 0.11868
Np3 0.01113 0.02059 0.01242
Np4 0.04038 -0.01160 -0.04026
Np5 -0.05226 0.01685 -0.00587

strain zz -1%
stress -0.6770 -0.6382 -1.9451 -0.0325 -0.1318 -0.0243
ε∞ 2.704119 2.614621 2.600744 -0.004494 0.021676 0.016734
F1 0.00088 0.00000 -0.02994
F2 0.05299 -0.03551 0.00957
F3 0.02603 -0.01400 0.07958
F4 0.00584 -0.04749 -0.02789
F5 0.01490 -0.00556 -0.03808
F6 0.02598 -0.06755 -0.01127
F7 -0.04384 -0.01574 0.02299
F8 0.04652 0.00294 -0.00247
F9 0.05749 -0.04998 -0.04116
F10 0.05405 -0.05846 -0.02598
F11 -0.00934 -0.04113 -0.00432
F12 -0.02562 0.01302 0.06276
F13 0.02029 0.00346 0.13800
F14 -0.05115 0.04356 -0.13771
F15 -0.00598 0.06769 -0.02799
F16 0.00575 0.01067 -0.00478
F17 0.00301 -0.01357 -0.01887
F18 0.00007 0.00368 0.01337
F19 0.02592 0.11654 -0.07211
F20 -0.05510 -0.08340 0.34854
F21 0.00393 -0.01923 -0.04620
F22 -0.00484 0.00743 0.10605
F23 -0.01024 -0.01382 0.05173
F24 0.02725 -0.00564 -0.00201
F25 -0.00701 0.05979 -0.08173
F26 -0.01780 0.00443 -0.00091
F27 -0.00559 -0.01727 0.02258
F28 0.04027 0.00600 0.06706
Ge1 -0.01149 0.02926 -0.23128
Ge2 -0.10238 0.02631 0.05340
Ge3 0.00058 0.03716 -0.23747
Ge4 -0.00667 0.06709 0.13685
Np1 -0.08026 -0.03193 0.00889
Np2 0.02527 0.05345 -0.13161
Np3 -0.01236 -0.02600 -0.00456
Np4 -0.04257 0.01932 0.05241
Np5 0.05519 -0.02551 0.00459

strain yz +2%
stress -0.0707 -0.0324 0.0346 0.8494 0.0819 -0.1250
ε∞ 2.691195 2.604421 2.592507 0.002809 0.020210 0.014877
F1 -0.00833 0.03316 -0.01468
F2 0.03204 -0.03909 0.03715
F3 -0.01485 0.00596 -0.00162
F4 -0.03409 0.07891 0.09760
F5 -0.02034 0.00221 0.01937
F6 0.01961 -0.10114 0.02100
F7 -0.03113 0.00970 0.02830
F8 0.04290 -0.00142 -0.02039
F9 0.00273 0.04716 0.06908
F10 0.03510 0.01650 0.03172
F11 -0.00948 -0.06150 0.06419
F12 0.02595 -0.06064 -0.03691
F13 -0.00895 -0.11479 -0.01680
F14 -0.02021 0.04992 -0.05502
F15 0.03658 0.04055 -0.06552
F16 -0.00238 -0.00658 -0.00422
F17 0.02377 0.02967 0.01023
F18 0.01942 0.01981 -0.00177
F19 -0.00579 -0.00835 -0.08162
F20 -0.02497 -0.09118 0.14142
F21 -0.01255 0.08380 -0.00250
F22 0.00982 -0.09806 -0.09317
F23 -0.01988 -0.04205 0.02925
F24 0.01377 0.00051 -0.00143
F25 -0.01416 0.01061 -0.07632
F26 0.05048 0.04299 0.02715
F27 0.01169 -0.00732 0.02464
F28 0.05661 0.01873 0.00758
Ge1 -0.01293 0.26135 0.00314
Ge2 -0.01989 -0.17703 -0.08948
Ge3 0.07202 0.15297 -0.10827
Ge4 -0.03736 -0.17635 -0.02925
Np1 -0.12604 0.00831 0.01298
Np2 -0.02324 0.05683 -0.00080
Np3 0.05827 -0.00420 0.06580
Np4 -0.09560 -0.06399 -0.09386
Np5 0.03143 0.08407 0.10302

strain yz -2%
stress 0.0510 -0.0230 -0.0954 -0.8387 -0.0818 0.1180
ε∞ 2.693120 2.605249 2.592861 -0.012117 0.021342 0.017349
F1 0.00700 -0.03252 0.01381
F2 -0.02887 0.03484 -0.03522
F3 0.01687 -0.01107 0.00117
F4 0.04005 -0.08872 -0.10416
F5 0.02023 -0.00174 -0.01759
F6 -0.02031 0.08745 -0.01086
F7 0.03422 -0.00989 -0.03052
F8 -0.04243 0.00179 0.01787
F9 -0.00509 -0.04835 -0.07771
F10 -0.03212 -0.01391 -0.03468
F11 0.00695 0.04774 -0.05957
F12 -0.02773 0.06280 0.04237
F13 0.00778 0.11512 0.02816
F14 0.01837 -0.04330 0.04866
F15 -0.03639 -0.03066 0.06011
F16 0.00356 0.00781 0.00493
F17 -0.02359 -0.02880 -0.00951
F18 -0.01957 -0.02327 0.00316
F19 0.00867 0.01460 0.08939
F20 0.02382 0.09338 -0.13054
F21 0.01527 -0.08712 -0.00050
F22 -0.01621 0.11026 0.10988
F23 0.02037 0.03962 -0.02716
F24 -0.01341 -0.00137 0.00154
F25 0.01469 -0.00900 0.07591
F26 -0.05461 -0.03953 -0.02430
F27 -0.01164 0.00491 -0.02277
F28 -0.05573 -0.01841 -0.00177
Ge1 0.02187 -0.26104 -0.03463
Ge2 0.00827 0.18145 0.09811
Ge3 -0.06492 -0.13854 0.09786
Ge4 0.04388 0.19029 0.03645
Np1 0.11172 -0.01071 -0.01664
Np2 0.01242 -0.08326 -0.00573
Np3 -0.05119 0.01537 -0.07683
Np4 0.09808 0.03296 0.10457
Np5 -0.03028 -0.05916 -0.11325

strain xz +2%
stress -0.0721 -0.1344 0.2194 0.0828 1.0155 0.0019
ε∞ 2.690096 2.602265 2.589903 -0.004683 0.027030 0.016566
F1 -0.04542 -0.00156 -0.01061
F2 -0.05469 0.05862 -0.05212
F3 0.03522 -0.00342 -0.00595
F4 -0.00448 -0.06378 -0.01824
F5 0.11331 -0.00300 -0.04944
F6 -0.00021 -0.03898 -0.00509
F7 -0.14637 -0.03284 0.05244
F8 0.16152 0.01853 -0.06569
F9 -0.06578 0.04433 0.00801
F10 -0.03753 0.06837 -0.03504
F11 -0.03388 -0.04495 0.04057
F12 -0.10887 0.03600 0.06660
F13 -0.02186 0.00061 -0.02845
F14 0.01977 -0.02554 0.09024
F15 -0.06175 0.08354 0.04339
F16 0.00906 0.02240 -0.00450
F17 0.08999 0.04160 -0.00635
F18 0.00274 0.00022 0.00535
F19 -0.02646 -0.02225 -0.01087
F20 -0.03932 -0.02546 0.05236
F21 0.02393 -0.05304 -0.01187
F22 -0.04550 0.03645 0.05457
F23 -0.03303 0.01910 -0.05115
F24 0.04903 -0.00522 -0.02388
F25 -0.03041 -0.02927 -0.01062
F26 0.02638 0.01935 0.03687
F27 -0.04589 -0.00583 0.00060
F28 -0.01612 0.01872 -0.01766
Ge1 0.20525 -0.00289 -0.01573
Ge2 -0.04878 0.03453 0.20466
Ge3 0.22033 0.08643 -0.02680
Ge4 -0.10494 0.00137 -0.04986
Np1 0.05085 -0.10270 0.04369
Np2 0.05114 -0.04526 -0.03490
Np3 0.01022 0.01323 -0.03454
Np4 0.03735 -0.09291 -0.02426
Np5 -0.13479 -0.00450 -0.10572

strain xz -2%
stress 0.0159 0.1170 -0.2741 -0.0807 -1.0269 -0.0021
ε∞ 2.694541 2.607745 2.595939 -0.004792 0.014725 0.015517
F1 0.04176 0.00121 0.00000
F2 0.05963 -0.06242 0.05040
F3 -0.03359 0.00203 0.00264
F4 -0.00084 0.05877 0.02080
F5 -0.10411 0.00268 0.04610
F6 0.00269 0.04048 -0.00372
F7 0.14279 0.03048 -0.05365
F8 -0.15283 -0.01802 0.06474
F9 0.08261 -0.04470 0.00054
F10 0.04783 -0.07546 0.03641
F11 0.03623 0.04172 -0.04098
F12 0.10581 -0.03158 -0.05967
F13 0.02065 -0.00085 0.02940
F14 -0.01740 0.02581 -0.08834
F15 0.05033 -0.07622 -0.03597
F16 -0.00718 -0.02051 0.00450
F17 -0.08559 -0.03937 0.00418
F18 -0.00289 -0.00281 -0.00443
F19 0.02930 0.02508 0.01595
F20 0.04012 0.02740 -0.05073
F21 -0.02284 0.05205 0.01030
F22 0.04284 -0.03236 -0.05406
F23 0.03790 -0.02245 0.06039
F24 -0.05190 0.00500 0.02505
F25 0.03901 0.03638 0.01091
F26 -0.02827 -0.01991 -0.03644
F27 0.05228 0.00574 0.00059
F28 0.02081 -0.01774 0.02128
Ge1 -0.21251 -0.00091 0.01695
Ge2 0.03434 -0.02631 -0.20397
Ge3 -0.21721 -0.08815 -0.00367
Ge4 0.10802 0.00302 0.05305
Np1 -0.03504 0.10247 -0.04537
Np2 -0.06703 0.03918 0.06134
Np3 -0.03188 -0.02643 0.02223
Np4 -0.05694 0.10006 0.02408
Np5 0.13306 0.00663 0.09916

strain xy +2%
stress -0.0807 0.2133 0.0350 -0.1177 0.0027 0.9575
ε∞ 2.693614 2.604817 2.593444 -0.006224 0.021438 0.025221
F1 -0.07188 -0.00582 -0.00421
F2 0.12815 -0.09157 0.03090
F3 0.02780 -0.00903 -0.00976
F4 0.03774 -0.03479 -0.04101
F5 -0.05836 0.01133 -0.02413
F6 0.01090 -0.01853 0.00513
F7 0.02480 0.01973 0.00243
F8 -0.05212 -0.00641 0.02489
F9 -0.03088 -0.01533 0.00287
F10 0.03495 -0.02594 0.01807
F11 0.06328 -0.00055 -0.03277
F12 -0.01285 0.00486 0.05962
F13 -0.00879 0.00403 -0.02232
F14 -0.00840 0.05208 -0.02427
F15 -0.07979 0.03795 0.04286
F16 0.00426 -0.01639 0.01909
F17 -0.05566 -0.05260 0.05562
F18 -0.00203 -0.03881 0.00807
F19 -0.00564 -0.04337 -0.00079
F20 -0.00032 0.00711 -0.01983
F21 -0.02243 0.04736 -0.04258
F22 0.02121 0.01806 0.05601
F23 -0.01265 -0.00882 0.02143
F24 0.09619 -0.03831 0.00045
F25 -0.01515 -0.02805 0.00301
F26 0.06297 0.07628 0.02966
F27 0.04393 0.02417 -0.01368
F28 -0.08730 -0.09003 0.00573
Ge1 0.07608 -0.03891 -0.05744
Ge2 0.01481 0.25079 0.00790
Ge3 -0.04473 -0.05545 0.03346
Ge4 -0.14670 -0.07117 -0.00556
Np1 0.00281 0.04089 -0.13057
Np2 0.06982 0.01988 0.02537
Np3 -0.04412 0.04926 0.03581
Np4 0.07454 -0.05312 -0.05877
Np5 -0.03449 0.07921 -0.00071

strain xy -2%
stress 0.0317 -0.2595 -0.0517 0.1254 -0.0006 -0.9684
ε∞ 2.691054 2.605359 2.592130 -0.003180 0.020185 0.006950
F1 0.07332 0.00503 0.00101
F2 -0.11337 0.08394 -0.02609
F3 -0.02629 0.00816 0.01013
F4 -0.03598 0.03023 0.03639
F5 0.05393 -0.00629 0.02291
F6 -0.01262 0.01851 -0.00632
F7 -0.02074 -0.01965 -0.00511
F8 0.05229 0.00374 -0.02627
F9 0.03209 0.01825 -0.00133
F10 -0.03522 0.02265 -0.02098
F11 -0.06370 -0.00736 0.03237
F12 0.01778 -0.00821 -0.05285
F13 0.00535 -0.00093 0.02308
F14 0.00872 -0.05092 0.02230
F15 0.07691 -0.02964 -0.04070
F16 -0.00735 0.01319 -0.01916
F17 0.06435 0.04985 -0.06518
F18 0.00304 0.03929 -0.00828
F19 0.00860 0.04287 0.00315
F20 0.00115 -0.00666 0.02160
F21 0.01951 -0.04144 0.04142
F22 -0.01933 -0.02324 -0.05314
F23 0.01364 0.00791 -0.02084
F24 -0.09600 0.03983 -0.00068
F25 0.01860 0.03055 -0.00146
F26 -0.06977 -0.08421 -0.03173
F27 -0.05099 -0.03051 0.01401
F28 0.10074 0.10669 -0.00897
Ge1 -0.07267 0.03636 0.05572
Ge2 -0.03542 -0.26450 0.00344
Ge3 0.04467 0.05852 -0.04054
Ge4 0.14305 0.08838 0.01399
Np1 -0.04570 -0.04052 0.13171
Np2 -0.05326 0.00204 -0.02347
Np3 0.06282 -0.06229 -0.04320
Np4 -0.07749 0.04897 0.06570
Np5 0.03532 -0.07859 -0.00265
```

For the strain xx, ε∞ xx has the slope (2.690578 − 2.694041)/0.02 = -0.1731. The slope of the inverse is −ε∞⁻¹ (slope) ε∞⁻¹. Here and for the indices, ε∞ is the unstrained one of the permittivity's run, from a mesh of 2×2×2, whose xx, yy, zz, yz, xz and xy are 2.6920, 2.6047, 2.5926, -0.0047, 0.0208, 0.0161. With the light's pairs xx, yy, zz, yz, xz and xy as rows and the strains as columns, and averaged over the symmetry, p with the atoms held is:

```
 0.024   0.159   0.164   0.006   0.016  -0.008
 0.144   0.095   0.143   0.003   0.020   0.003
 0.145   0.150   0.116   0.001   0.023  -0.005
 0.002  -0.002   0.003  -0.055   0.000   0.012
 0.000   0.010   0.009   0.004  -0.044  -0.005
-0.005   0.009   0.007   0.009  -0.004  -0.065
```

The strain's forces shift the atoms by the inverse of the force constants times those forces, and the Raman tensors turn the shifts into a further change of ε∞, 4π/V times their product. That adds:

```
 0.185   0.063   0.164  -0.011  -0.008  -0.007
 0.101   0.117   0.100  -0.013  -0.026   0.005
 0.123   0.124   0.223  -0.023  -0.038   0.001
-0.005   0.009  -0.002   0.026  -0.005  -0.010
-0.023  -0.013  -0.019   0.012   0.050   0.010
-0.017   0.040  -0.029   0.000   0.001   0.052
```

So the whole tensor is:

```
 0.209   0.222   0.328  -0.005   0.008  -0.015
 0.245   0.212   0.244  -0.010  -0.006   0.008
 0.267   0.274   0.339  -0.022  -0.015  -0.003
-0.004   0.007   0.001  -0.030  -0.005   0.002
-0.024  -0.004  -0.010   0.016   0.006   0.006
-0.022   0.049  -0.021   0.009  -0.003  -0.014
```

The strain zz was repeated from a mesh of 3×3×3, which returned these values of ε∞ for its two senses:

```
2.682586 2.598349 2.587459 -0.004104 0.020303 0.016221
2.706481 2.617942 2.603424 -0.003685 0.021915 0.017545
```

Its largest entry is p₃₃ = 0.339. The tests of the frequencies move the ions' part by up to 0.0022, and an error of 1% in every Raman tensor, half of the largest change that the finer mesh made in a tensor's square, by up to 0.0016. That repeat moves its column by up to 0.0027. In quadrature, and rounded up, that is ±0.004. The cutoff and the size of the strains weren't tested.

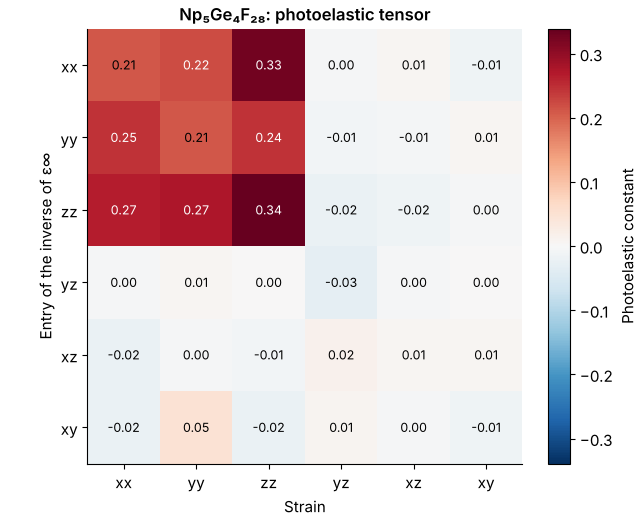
The photoelastic constants of ordering F3-1 (P1), with the atoms free: the change of each entry of the inverse of ε∞ for each strain.

The same stresses and forces give the elastic constants in GPa, with the atoms free:

```
 72.0   19.4   14.9   -0.7    3.8    4.4
 19.4  108.8    7.8   -0.6    3.5   12.0
 14.9    7.8   52.3   12.9    3.5    3.8
 -0.7   -0.6   12.9   11.3    2.2    1.4
  3.8    3.5    3.5    2.2   14.2    1.0
  4.4   12.0    3.8    1.4    1.0   22.3
```

Their inverse gives the strains for a pressure of 1 GPa as -0.7907, -0.7070, -2.2235, 2.2507, 0.5272, 0.7445%. Through p, ε∞ then changes by 0.07743, 0.06143 and 0.08176 along x, y and z, and over 2n that is 0.02360, 0.01903 and 0.02539 in the index for each GPa.

Sound bends light in proportion to n⁶p²/ρv³. The density ρ is 5689 kg/m³, and the speed v of a compression along each axis, taken as √(C/ρ) with that axis's own constant, is 3557, 4372 and 3032 m/s. With the light's polarisation as rows and the sound's direction as columns, the figures in 10⁻¹⁵ s³/kg are:

```
 3.34   2.02  13.27
 4.14   1.66   6.62
 4.86   2.75  12.63
```

That leaves out the coupling to shear waves along an axis of low symmetry.

The error bars are numerical, and rounded up. They leave out the functional's own error, which is usually the larger, and all effects of temperature.

```
Our DFT code, r²SCAN+rVV10+U with spin, the stress and forces of a strained cell: 37 atoms (P1 at rest), 4×4×4 k-points, 500 eV, 66 s (median of 12 runs) on one NVIDIA H100 GPU
Our DFT code, HSE06 with spin, ε∞ of a strained cell: 37 atoms (P1 at rest), 2×2×2 k-points, 500 eV, 7.1 min (median of 12 runs) on one NVIDIA H100 GPU
Our DFT code, HSE06 with spin, ε∞ of a strained cell, from a finer mesh: 37 atoms (P1 at rest), 3×3×3 k-points, 500 eV, 16.9 min (median of 2 runs) on one NVIDIA H100 GPU
```
